# Growing a film: the amorphous limit and substrates: Ce3Sc5Al8O24, polymorph F1

The nominal charges in Ce3Sc5Al8O24 are Ce +3, Sc +3, Al +3 and O -2.

Five copies of S1, of 120 atoms each, were melted in the learned potential at 4000 K, which is superheated and no melting point, and held there for 8 ps. Each liquid was relaxed as it stood, and also cooled from 3000 to 800 K at 68.8 K/ps and then relaxed.

To melt it, the crystal was expanded and heated in steps. The slowest element's mean square displacement in each step, as the median of the five, and then in each held liquid over its second half:
```
1200 K  0.11 Å²
1600 K  0.18 Å²
2000 K  0.38 Å²
2500 K  0.93 Å²
3200 K  3.31 Å²
4000 K  13.58 Å²
in the liquids: 11.5 15.4 9.1 14.9 13.5 Å²
```

Energies in meV/atom at 0 K. Strongest Bragg peak (S1 has 0.86; above 0.5 not counted as a glass). Share of the nominal anions bonded to another one.
```
melt  quench   E - E(S1)  V/V(S1)  Bragg peak  paired anions
   1  at once     +229.4     1.09        0.20           0.00
   2  at once     +222.5     1.09        0.14           0.00
   3  at once     +194.7     1.06        0.15           0.00
   4  at once     +241.6     1.09        0.17           0.00
   5  at once     +187.9     1.11        0.17           0.00
   1  cooled      +139.9     1.05        0.17           0.00
   2  cooled      +155.2     1.04        0.17           0.00
   3  cooled      +148.1     1.02        0.13           0.00
   4  cooled      +169.8     1.05        0.14           0.00
   5  cooled      +152.4     1.03        0.16           0.00
at once: 5 glasses, lowest +187.9, mean +215.2, standard deviation 23.0
cooled: 5 glasses, lowest +139.9, mean +153.1, standard deviation 11.0
```

The samples are small and were cooled in picoseconds, so a real amorphous film would lie lower, and the limit is an upper bound. The standard deviation is between melts, and leaves out the error of the potential. Only lattices were compared, with nothing calculated of the interface or of reactions at it. Matches in large cells often arise by chance.

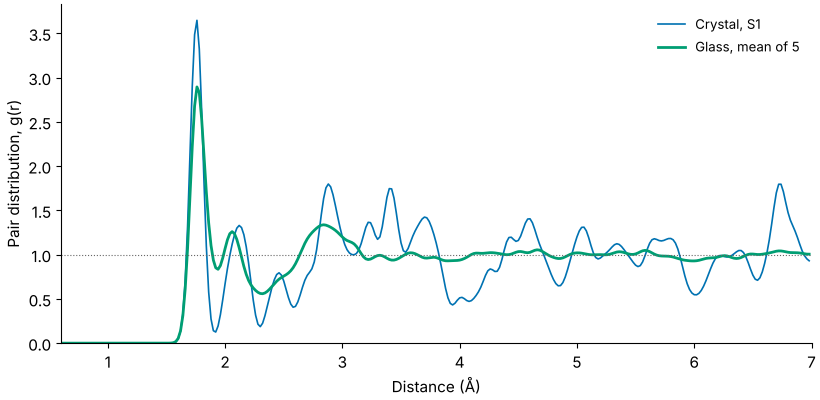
The pair distribution of all atoms in S1 and in the cooled glasses, broadened by 0.05 Å.

Each close polymorph's matches follow. Planes are indexed in the conventional cell on the first line, and a positive strain stretches the film.

```
F1: P1, a b c 6.730 7.863 9.422, angles 101.7 100.6 92.0, from DFT, at this ordering's positions with shared sites taken as one
substrate  face        film plane  cells, film:substrate  area (Å²)  film's strains (%)
Cu         (1 1 1)     (0 1 -1)                     1:13       71.4  +0.95 -2.68
MgO        (0 0 1)     (0 1 0)                       1:7       61.3  +1.43 -2.97
GaAs       (1 1 1)     (1 0 -1)                      1:6       82.9  +2.19 +0.16
Ge         (1 1 1)     (1 0 -1)                      1:6       83.1  +2.28 +0.24
substrates that match: 4 of 29
```

Those substrates' conventional cells, in Å, as relaxed in r²SCAN+rVV10:
```
Cu       Fm-3m     3.561 3.561 3.561
MgO      Fm-3m     4.187 4.187 4.187
GaAs     F-43m     5.649 5.649 5.649
Ge       Fd-3m     5.654 5.654 5.654
```
